# Infrared spectrum and reflectivity: BaCaPb4Br2O5, polymorph F1

The nominal charges in BaCaPb4Br2O5 are Ba +2, Ca +2, Pb +2, Br -1 and O -2.

The state of this polymorph that was run is F1-1.

## The lines

A vibration absorbs infrared light if it moves charge. Its dipole p is the sum over the atoms of the Born charge times the mass-weighted eigenvector over the root of the mass. The modes are from r²SCAN+rVV10 and the Born charges from r²SCAN, both in our DFT code. A line's strength, averaged over directions, is 974.88 |p|² in km/mol of cells, with p in e/√amu. For the strongest, at 466 cm⁻¹ (B2u), that is 974.88 × 8.50599 = 8292.3 km/mol, or 2073.1 for each of the cell's 4 formula units.

| cm⁻¹ | µm | Symmetry | Strength (km/mol per formula unit) | Share of all (%) | Share along x, y, z (%) | Kinetic energy and motion |
| --- | --- | --- | --- | --- | --- | --- |
| 29.2 | 342.6 | B3u (∥ a) | 0.463 | 0.0 | 100 0 0 | Pb 67% |
| 29.4 | 340.3 | B2u (∥ b) | 9.21 | 0.1 | 0 100 0 | Pb 56%, Br 35% |
| 44.9 | 223.0 | B2u (∥ b) | 22.9 | 0.3 | 0 100 0 | Br 60%, Pb 38% |
| 51.2 | 195.2 | B1u (∥ c) | 7.62 | 0.1 | 0 0 100 | Pb 76%, Br 18% |
| 52.6 | 190.2 | B2u (∥ b) | 5.75 | 0.1 | 0 100 0 | Pb 85% |
| 60.0 | 166.6 | B1u (∥ c) | 54.1 | 0.7 | 0 0 100 | Br 61%, Ba 19%, Pb 18% |
| 64.1 | 156.0 | B3u (∥ a) | 9.12 | 0.1 | 100 0 0 | Br 73%, Pb 23% |
| 67.6 | 147.9 | B3u (∥ a) | 0.0184 | 0.0 | 100 0 0 | Ba 46%, Pb 28%, Br 22% |
| 70.3 | 142.1 | B1u (∥ c) | 7.34 | 0.1 | 0 0 100 | Pb 78% |
| 74.4 | 134.5 | B2u (∥ b) | 1.41 | 0.0 | 0 100 0 | Pb 56%, Br 38% |
| 75.0 | 133.3 | B3u (∥ a) | 7.95 | 0.1 | 100 0 0 | Pb 48%, Ba 33%, Br 18% |
| 76.4 | 130.8 | B1u (∥ c) | 0.473 | 0.0 | 0 0 100 | Pb 37%, Br 30%, Ba 29% |
| 80.9 | 123.6 | B1u (∥ c) | 0.329 | 0.0 | 0 0 100 | Pb 54%, Ba 39% |
| 81.0 | 123.5 | B2u (∥ b) | 0.0160 | 0.0 | 0 100 0 | Br 46%, Pb 41% |
| 84.3 | 118.6 | B3u (∥ a) | 8.43 | 0.1 | 100 0 0 | Pb 62%, Br 26% |
| 85.2 | 117.4 | B1u (∥ c) | 6.73 | 0.1 | 0 0 100 | Br 39%, Pb 31%, Ba 28% |
| 88.4 | 113.2 | B3u (∥ a) | 2.30 | 0.0 | 100 0 0 | Pb 54%, Ba 22%, Br 17% |
| 91.0 | 109.9 | B1u (∥ c) | 41.4 | 0.5 | 0 0 100 | Pb 53%, Br 31% |
| 92.3 | 108.4 | B2u (∥ b) | 0.0936 | 0.0 | 0 100 0 | Pb 73% |
| 93.2 | 107.3 | B3u (∥ a) | 32.6 | 0.4 | 100 0 0 | Pb 52%, Br 36% |
| 93.6 | 106.8 | B2u (∥ b) | 0.0082 | 0.0 | 0 100 0 | Pb 85% |
| 100.0 | 100.0 | B2u (∥ b) | 48.8 | 0.6 | 0 100 0 | Ba 50%, Pb 38% |
| 103.9 | 96.3 | B1u (∥ c) | 11.3 | 0.1 | 0 0 100 | Pb 64%, Ba 19% |
| 111.7 | 89.6 | B3u (∥ a) | 4.06 | 0.0 | 100 0 0 | Pb 49%, Ba 24% |
| 121.4 | 82.4 | B3u (∥ a) | 0.672 | 0.0 | 100 0 0 | Pb 80% |
| 122.2 | 81.9 | B2u (∥ b) | 21.4 | 0.3 | 0 100 0 | Br 73%, Pb 23% |
| 125.6 | 79.6 | B1u (∥ c) | 0.0005 | 0.0 | 0 0 100 | Br 53%, Pb 28% |
| 128.9 | 77.6 | B3u (∥ a) | 286 | 3.5 | 100 0 0 | Br 53%, Pb 25%, Ba 18% |
| 138.7 | 72.1 | B1u (∥ c) | 0.319 | 0.0 | 0 0 100 | Pb 50%, Ba 23%, Br 21% |
| 154.1 | 64.9 | B1u (∥ c) | 1.67 | 0.0 | 0 0 100 | O 47%, Ca 36% |
| 158.0 | 63.3 | B3u (∥ a) | 13.8 | 0.2 | 100 0 0 | O 47%, Ca 35% |
| 183.7 | 54.4 | B1u (∥ c) | 1.59 | 0.0 | 0 0 100 | Ca 73% |
| 183.7 | 54.4 | B3u (∥ a) | 0.116 | 0.0 | 100 0 0 | Ca 71% |
| 224.0 | 44.6 | B3u (∥ a) | 64.3 | 0.8 | 100 0 0 | O 86% |
| 229.6 | 43.6 | B1u (∥ c) | 320 | 3.9 | 0 0 100 | O 84% |
| 230.9 | 43.3 | B2u (∥ b) | 0.626 | 0.0 | 0 100 0 | O 73%, Ca 24% |
| 241.7 | 41.4 | B2u (∥ b) | 18.6 | 0.2 | 0 100 0 | Ca 46%, O 44% |
| 266.8 | 37.5 | B3u (∥ a) | 0.416 | 0.0 | 100 0 0 | O 56%, Ca 42% |
| 267.2 | 37.4 | B1u (∥ c) | 242 | 2.9 | 0 0 100 | O 58%, Ca 40% |
| 291.3 | 34.3 | B3u (∥ a) | 447 | 5.4 | 100 0 0 | O 89% |
| 295.6 | 33.8 | B1u (∥ c) | 2.49 | 0.0 | 0 0 100 | O 93% |
| 302.6 | 33.0 | B2u (∥ b) | 38.8 | 0.5 | 0 100 0 | O 92%; stretches Pb–O |
| 314.0 | 31.8 | B2u (∥ b) | 54.9 | 0.7 | 0 100 0 | O 81% |
| 335.6 | 29.8 | B1u (∥ c) | 694 | 8.5 | 0 0 100 | O 95%; stretches Pb–O |
| 335.9 | 29.8 | B3u (∥ a) | 1.68 | 0.0 | 100 0 0 | O 95%; stretches Pb–O |
| 356.2 | 28.1 | B2u (∥ b) | 482 | 5.9 | 0 100 0 | O 88% |
| 364.4 | 27.4 | B3u (∥ a) | 622 | 7.6 | 100 0 0 | O 91% |
| 389.0 | 25.7 | B1u (∥ c) | 4.51 | 0.1 | 0 0 100 | O 88% |
| 420.2 | 23.8 | B2u (∥ b) | 43.0 | 0.5 | 0 100 0 | O 96%; stretches Pb–O |
| 433.8 | 23.1 | B1u (∥ c) | 1167 | 14.2 | 0 0 100 | O 96%; stretches Pb–O |
| 436.2 | 22.9 | B3u (∥ a) | 15.3 | 0.2 | 100 0 0 | O 95%; stretches Pb–O |
| 447.0 | 22.4 | B3u (∥ a) | 59.8 | 0.7 | 100 0 0 | O 96%; stretches Pb–O |
| 448.5 | 22.3 | B1u (∥ c) | 775 | 9.5 | 0 0 100 | O 95%; stretches Pb–O |
| 466.4 | 21.4 | B2u (∥ b) | 2073 | 25.3 | 0 100 0 | O 96%; stretches Pb–O |
| 542.1 | 18.4 | B2u (∥ b) | 4.13 | 0.1 | 0 100 0 | O 97%; stretches Pb–O |
| 554.0 | 18.1 | B3u (∥ a) | 461 | 5.6 | 100 0 0 | O 97%; stretches Pb–O |
| 569.1 | 17.6 | B1u (∥ c) | 2.58 | 0.0 | 0 0 100 | O 96%; stretches Pb–O |

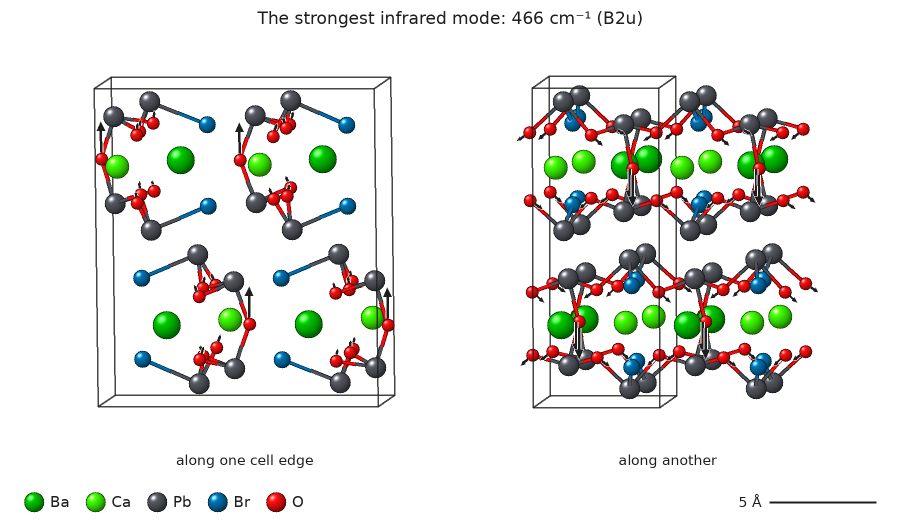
The strongest infrared mode of polymorph F1 of BaCaPb4Br2O5, at 466 cm⁻¹ (B2u). Its kinetic energy and motion: O 96%; stretches Pb–O. The arrows give the atoms' displacements, much enlarged and seen along two edges of the cell. Those under 15% of the largest are left out.

## The spectrum

A line's oscillator tensor is S(αβ) = 4π(e²/4πε₀) p(α) p(β)/V, with e²/4πε₀ = 14.400 eV Å and V = 1185.91 Å³, times 521.47² to put it in cm⁻². With ε∞, from the permittivity's run, in the last row:

| cm⁻¹ | S xx | yy | zz | yz | xz | xy |
| --- | --- | --- | --- | --- | --- | --- |
| 29.2 | 79 | 0 | 0 | 0 | 0 | 0 |
| 29.4 | 0 | 1568 | 0 | 0 | 0 | 0 |
| 44.9 | 0 | 3899 | 0 | 0 | 0 | 0 |
| 51.2 | 0 | 0 | 1298 | 0 | 0 | 0 |
| 52.6 | 0 | 979 | 0 | 0 | 0 | 0 |
| 60.0 | 0 | 0 | 9215 | 0 | 0 | 0 |
| 64.1 | 1553 | 0 | 0 | 0 | 0 | 0 |
| 67.6 | 3 | 0 | 0 | 0 | 0 | 0 |
| 70.3 | 0 | 0 | 1250 | 0 | 0 | 0 |
| 74.4 | 0 | 241 | 0 | 0 | 0 | 0 |
| 75.0 | 1353 | 0 | 0 | 0 | 0 | 0 |
| 76.4 | 0 | 0 | 81 | 0 | 0 | 0 |
| 80.9 | 0 | 0 | 56 | 0 | 0 | 0 |
| 81.0 | 0 | 3 | 0 | 0 | 0 | 0 |
| 84.3 | 1435 | 0 | 0 | 0 | 0 | 0 |
| 85.2 | 0 | 0 | 1146 | 0 | 0 | 0 |
| 88.4 | 391 | 0 | 0 | 0 | 0 | 0 |
| 91.0 | 0 | 0 | 7054 | 0 | 0 | 0 |
| 92.3 | 0 | 16 | 0 | 0 | 0 | 0 |
| 93.2 | 5545 | 0 | 0 | 0 | 0 | 0 |
| 93.6 | 0 | 1 | 0 | 0 | 0 | 0 |
| 100.0 | 0 | 8306 | 0 | 0 | 0 | 0 |
| 103.9 | 0 | 0 | 1928 | 0 | 0 | 0 |
| 111.7 | 692 | 0 | 0 | 0 | 0 | 0 |
| 121.4 | 114 | 0 | 0 | 0 | 0 | 0 |
| 122.2 | 0 | 3639 | 0 | 0 | 0 | 0 |
| 125.6 | 0 | 0 | 0 | 0 | 0 | 0 |
| 128.9 | 48745 | 0 | 0 | 0 | 0 | 0 |
| 138.7 | 0 | 0 | 54 | 0 | 0 | 0 |
| 154.1 | 0 | 0 | 285 | 0 | 0 | 0 |
| 158.0 | 2350 | 0 | 0 | 0 | 0 | 0 |
| 183.7 | 0 | 0 | 271 | 0 | 0 | 0 |
| 183.7 | 20 | 0 | 0 | 0 | 0 | 0 |
| 224.0 | 10948 | 0 | 0 | 0 | 0 | 0 |
| 229.6 | 0 | 0 | 54523 | 0 | 0 | 0 |
| 230.9 | 0 | 106 | 0 | 0 | 0 | 0 |
| 241.7 | 0 | 3158 | 0 | 0 | 0 | 0 |
| 266.8 | 71 | 0 | 0 | 0 | 0 | 0 |
| 267.2 | 0 | 0 | 41173 | 0 | 0 | 0 |
| 291.3 | 76020 | 0 | 0 | 0 | 0 | 0 |
| 295.6 | 0 | 0 | 424 | 0 | 0 | 0 |
| 302.6 | 0 | 6601 | 0 | 0 | 0 | 0 |
| 314.0 | 0 | 9353 | 0 | 0 | 0 | 0 |
| 335.6 | 0 | 0 | 118186 | 0 | 0 | 0 |
| 335.9 | 286 | 0 | 0 | 0 | 0 | 0 |
| 356.2 | 0 | 81986 | 0 | 0 | 0 | 0 |
| 364.4 | 105976 | 0 | 0 | 0 | 0 | 0 |
| 389.0 | 0 | 0 | 767 | 0 | 0 | 0 |
| 420.2 | 0 | 7315 | 0 | 0 | 0 | 0 |
| 433.8 | 0 | 0 | 198700 | 0 | 0 | 0 |
| 436.2 | 2598 | 0 | 0 | 0 | 0 | 0 |
| 447.0 | 10187 | 0 | 0 | 0 | 0 | 0 |
| 448.5 | 0 | 0 | 131980 | 0 | 0 | 0 |
| 466.4 | 0 | 352935 | 0 | 0 | 0 | 0 |
| 542.1 | 0 | 702 | 0 | 0 | 0 | 0 |
| 554.0 | 78442 | 0 | 0 | 0 | 0 | 0 |
| 569.1 | 0 | 0 | 439 | 0 | 0 | 0 |
| ε∞ | 4.843 | 4.740 | 4.696 | 0.000 | 0.000 | 0.000 |

Each line is a damped oscillator, which adds S/(ω₀² − ω² − iγω) to ε∞. A harmonic calculation gives no γ, so for drawing and tabulating the curves it is set to 3 cm⁻¹ plus 2% of ω₀, which is a setting and not a result. The peaks' heights rest on that, and their areas don't. With the complex index N = √ε, the reflectivity at normal incidence is |(N − 1)/(N + 1)|² and the absorption coefficient is 4πω Im N, with ω in cm⁻¹. Where a line is strong enough for its longitudinal frequency to lie well above it compared with the damping, the real part of the permittivity along its polarisation is negative over much of the range between the two, so light of that polarisation is strongly reflected there (a reststrahlen band), with a peak reflectivity that depends on the assumed damping.

| cm⁻¹ | ε xx (real, imaginary) | ε yy (real, imaginary) | ε zz (real, imaginary) | Reflectivity along x, y, z (%) | Mean absorption (cm⁻¹) |
| --- | --- | --- | --- | --- | --- |
| 8 | 11.81, 0.02 | 12.73, 0.11 | 13.69, 0.04 | 30.2 31.6 33.0 | 0.829 |
| 16 | 11.93, 0.05 | 13.59, 0.34 | 13.93, 0.09 | 30.4 32.9 33.3 | 4.45 |
| 24 | 12.22, 0.15 | 16.63, 1.71 | 14.39, 0.17 | 30.8 36.9 34.0 | 25.4 |
| 32 | 11.89, 0.31 | 6.51, 5.19 | 15.22, 0.30 | 30.3 26.3 35.0 | 139 |
| 40 | 12.49, 0.17 | 15.68, 3.69 | 16.85, 0.66 | 31.2 36.4 37.0 | 94.9 |
| 48 | 13.15, 0.26 | 0.02, 7.00 | 21.25, 2.99 | 32.2 36.2 41.7 | 448 |
| 56 | 14.41, 0.61 | 3.00, 1.96 | 25.49, 9.08 | 34.0 11.6 46.5 | 353 |
| 64 | 14.13, 6.09 | 6.21, 0.52 | -2.25, 8.66 | 36.2 18.4 46.2 | 875 |
| 72 | 14.75, 2.33 | 7.84, 0.68 | 4.62, 4.13 | 34.8 22.6 21.5 | 396 |
| 80 | 14.32, 2.31 | 8.42, 0.50 | 10.14, 2.13 | 34.3 23.8 27.9 | 242 |
| 88 | 15.39, 4.65 | 10.25, 0.83 | 13.87, 7.96 | 36.6 27.6 37.5 | 644 |
| 96 | 6.75, 6.06 | 14.78, 4.81 | 1.94, 3.69 | 28.3 36.0 19.3 | 1107 |
| 104 | 12.76, 1.69 | 0.29, 4.84 | 4.84, 4.38 | 31.9 29.2 22.4 | 1161 |
| 112 | 17.02, 3.26 | 5.16, 1.11 | 5.64, 0.69 | 37.7 15.8 16.8 | 366 |
| 120 | 26.00, 6.48 | 7.84, 3.70 | 7.03, 0.34 | 46.0 25.5 20.5 | 673 |
| 128 | 27.09, 61.48 | 3.78, 1.14 | 7.86, 0.25 | 66.5 11.4 22.5 | 2580 |
| 136 | -15.49, 9.24 | 5.25, 0.32 | 8.49, 0.25 | 78.8 15.5 23.9 | 2397 |
| 144 | -4.08, 2.45 | 5.91, 0.18 | 8.97, 0.23 | 66.3 17.4 24.9 | 1313 |
| 152 | 0.67, 1.57 | 6.32, 0.13 | 9.51, 0.41 | 10.8 18.6 26.1 | 516 |
| 160 | 0.83, 2.34 | 6.61, 0.10 | 9.71, 0.28 | 15.0 19.4 26.4 | 652 |
| 168 | 2.68, 0.65 | 6.85, 0.09 | 10.27, 0.26 | 6.5 20.0 27.5 | 180 |
| 176 | 3.99, 0.42 | 7.05, 0.09 | 10.86, 0.32 | 11.2 20.5 28.6 | 125 |
| 184 | 4.93, 0.36 | 7.24, 0.09 | 11.41, 0.57 | 14.4 21.0 29.5 | 139 |
| 192 | 5.73, 0.33 | 7.42, 0.09 | 12.17, 0.49 | 16.9 21.4 30.8 | 125 |
| 200 | 6.52, 0.37 | 7.60, 0.09 | 13.32, 0.68 | 19.2 21.9 32.5 | 154 |
| 208 | 7.47, 0.55 | 7.78, 0.11 | 15.05, 1.13 | 21.6 22.3 34.9 | 232 |
| 216 | 9.00, 1.39 | 8.00, 0.13 | 18.22, 2.50 | 25.4 22.8 38.8 | 495 |
| 224 | 6.90, 6.77 | 8.27, 0.19 | 25.13, 10.19 | 29.9 23.4 46.7 | 2069 |
| 232 | 4.95, 1.43 | 8.63, 0.40 | -3.00, 22.62 | 15.6 24.2 58.2 | 3866 |
| 240 | 6.56, 0.65 | 8.82, 1.55 | 1.97, 4.24 | 19.4 25.1 21.8 | 1558 |
| 248 | 7.68, 0.56 | 7.70, 0.59 | 7.18, 2.28 | 22.1 22.2 22.3 | 653 |
| 256 | 8.78, 0.65 | 8.25, 0.27 | 11.49, 3.10 | 24.6 23.4 30.7 | 655 |
| 264 | 10.16, 0.94 | 8.67, 0.24 | 15.66, 12.37 | 27.4 24.3 42.6 | 1829 |
| 272 | 12.21, 1.64 | 9.07, 0.26 | -1.31, 8.40 | 31.1 25.2 42.9 | 2840 |
| 280 | 16.11, 4.08 | 9.55, 0.34 | 3.36, 2.31 | 37.1 26.1 13.7 | 1359 |
| 288 | 20.57, 19.18 | 10.20, 0.52 | 6.22, 1.35 | 49.4 27.4 19.0 | 2768 |
| 296 | -8.03, 14.03 | 11.22, 1.23 | 8.18, 1.28 | 61.9 29.4 23.6 | 4817 |
| 304 | -2.06, 3.43 | 10.27, 3.07 | 10.10, 1.31 | 43.5 28.8 27.4 | 3082 |
| 312 | 1.52, 1.60 | 10.48, 3.57 | 12.54, 1.85 | 8.0 29.5 31.6 | 1815 |
| 320 | 3.68, 1.10 | 8.83, 1.90 | 16.28, 3.56 | 11.0 25.3 37.0 | 1394 |
| 328 | 5.38, 1.03 | 10.60, 1.23 | 23.00, 10.96 | 16.3 28.3 45.8 | 2094 |
| 336 | 7.07, 1.31 | 12.61, 1.68 | 3.51, 36.25 | 21.0 31.7 61.4 | 6385 |
| 344 | 9.27, 1.96 | 15.74, 3.64 | -8.16, 9.31 | 26.2 36.5 64.3 | 5736 |
| 352 | 12.98, 4.36 | 19.17, 13.93 | -1.82, 3.27 | 33.6 45.5 41.5 | 5558 |
| 360 | 17.24, 16.54 | -2.58, 14.60 | 1.67, 1.80 | 46.6 52.4 9.2 | 8144 |
| 368 | -9.76, 19.05 | 0.57, 3.79 | 3.95, 1.30 | 64.6 23.9 12.3 | 8549 |
| 376 | -6.69, 4.76 | 3.76, 1.72 | 5.75, 1.15 | 68.2 12.7 17.5 | 5357 |
| 384 | -2.96, 1.93 | 5.69, 1.12 | 7.42, 1.24 | 61.7 17.3 21.8 | 3641 |
| 392 | -0.92, 1.06 | 7.12, 0.94 | 8.98, 1.46 | 41.9 20.9 25.4 | 2459 |
| 400 | 0.36, 0.70 | 8.41, 0.95 | 11.06, 1.78 | 8.3 23.9 29.3 | 1495 |
| 408 | 1.26, 0.52 | 9.77, 1.18 | 13.88, 2.65 | 1.6 26.8 33.8 | 1316 |
| 416 | 1.98, 0.45 | 11.21, 2.07 | 18.20, 4.81 | 3.4 29.7 39.5 | 1788 |
| 424 | 2.63, 0.49 | 11.37, 2.47 | 25.40, 11.91 | 6.0 30.1 47.5 | 2959 |
| 432 | 3.26, 0.83 | 13.59, 2.31 | 21.21, 39.05 | 9.0 33.3 59.7 | 7144 |
| 440 | 3.40, 1.36 | 16.88, 3.39 | -5.18, 26.51 | 10.7 37.6 61.8 | 8817 |
| 448 | 2.46, 2.14 | 22.04, 6.37 | -8.88, 30.15 | 11.5 43.3 65.7 | 10869 |
| 456 | 2.21, 0.79 | 30.68, 16.22 | -18.50, 12.11 | 5.2 51.5 79.2 | 11815 |
| 464 | 2.77, 0.39 | 24.12, 53.79 | -12.32, 4.65 | 6.4 64.6 83.2 | 15277 |
| 472 | 3.18, 0.27 | -26.68, 33.32 | -8.39, 2.44 | 8.0 77.1 84.2 | 17582 |
| 480 | 3.52, 0.23 | -19.00, 10.43 | -5.95, 1.52 | 9.3 81.5 84.0 | 14136 |
| 488 | 3.82, 0.23 | -12.07, 4.64 | -4.29, 1.05 | 10.5 82.8 83.1 | 11613 |
| 496 | 4.12, 0.24 | -8.07, 2.58 | -3.10, 0.77 | 11.6 82.7 81.3 | 9782 |
| 504 | 4.43, 0.27 | -5.57, 1.64 | -2.19, 0.59 | 12.7 81.7 78.4 | 8321 |
| 512 | 4.80, 0.34 | -3.87, 1.13 | -1.47, 0.47 | 14.0 79.6 73.9 | 7061 |
| 520 | 5.26, 0.47 | -2.63, 0.83 | -0.89, 0.38 | 15.5 76.2 66.4 | 5902 |
| 528 | 5.89, 0.74 | -1.70, 0.65 | -0.41, 0.32 | 17.6 70.4 52.8 | 4773 |
| 536 | 6.85, 1.39 | -0.97, 0.55 | 0.00, 0.27 | 20.6 59.2 26.6 | 3706 |
| 544 | 8.24, 3.39 | -0.45, 0.49 | 0.35, 0.23 | 25.7 43.6 6.7 | 3457 |
| 552 | 6.16, 9.37 | 0.00, 0.36 | 0.66, 0.21 | 34.9 22.8 1.5 | 4951 |
| 560 | -1.34, 5.83 | 0.42, 0.29 | 0.93, 0.20 | 39.3 5.2 0.3 | 5231 |
| 568 | -0.35, 2.05 | 0.76, 0.25 | 1.14, 0.21 | 24.7 0.9 0.3 | 3183 |
| 576 | 0.82, 0.96 | 1.06, 0.21 | 1.31, 0.17 | 5.2 0.3 0.6 | 1555 |
| 584 | 1.55, 0.55 | 1.32, 0.18 | 1.51, 0.13 | 2.3 0.6 1.1 | 861 |
| 592 | 2.03, 0.36 | 1.55, 0.16 | 1.68, 0.12 | 3.4 1.3 1.7 | 582 |
| 600 | 2.36, 0.25 | 1.74, 0.14 | 1.83, 0.10 | 4.6 2.0 2.3 | 438 |
| 608 | 2.62, 0.19 | 1.92, 0.13 | 1.98, 0.09 | 5.6 2.7 2.9 | 351 |
| 616 | 2.81, 0.15 | 2.08, 0.11 | 2.10, 0.09 | 6.4 3.3 3.4 | 292 |
| 624 | 2.97, 0.12 | 2.22, 0.10 | 2.22, 0.08 | 7.1 3.9 3.9 | 250 |
| 632 | 3.11, 0.10 | 2.35, 0.09 | 2.33, 0.07 | 7.6 4.5 4.4 | 217 |
| 640 | 3.22, 0.08 | 2.47, 0.08 | 2.43, 0.07 | 8.1 5.0 4.8 | 192 |
| 648 | 3.32, 0.07 | 2.58, 0.08 | 2.52, 0.06 | 8.5 5.4 5.2 | 172 |
| 656 | 3.40, 0.06 | 2.68, 0.07 | 2.61, 0.06 | 8.8 5.8 5.5 | 155 |
| 664 | 3.48, 0.06 | 2.77, 0.07 | 2.69, 0.05 | 9.1 6.2 5.9 | 142 |

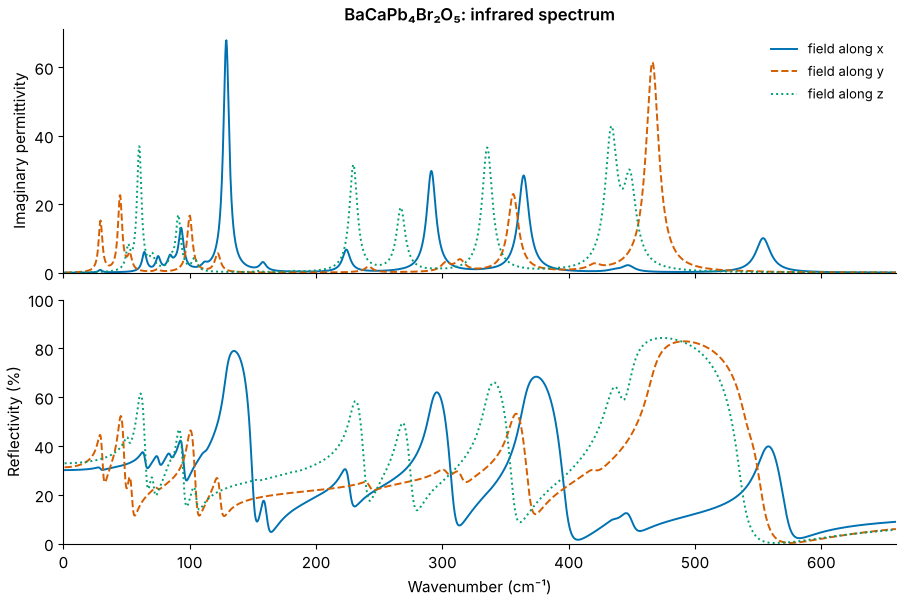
The imaginary permittivity (top) and the reflectivity at normal incidence (bottom) of polymorph F1 of BaCaPb4Br2O5, for light polarised along each Cartesian axis. Each line has an assumed width of 3 cm⁻¹ plus 2% of its frequency.

Without damping, the widest bands of negative permittivity are 365–398 cm⁻¹ along x; 467–541 cm⁻¹ along y; 449–536 cm⁻¹ along z.

## Error bars

The whole strength is 8203 ± 4 km/mol per formula unit. Worked out again, it changes by 3.8 with the Born charges raised by the program's estimate of their error.

The error bars are numerical, and rounded up. They leave out the functional's own error, which is usually the larger, and all effects of temperature.

## Limits

Widths are assumed. Overtones, combinations, free carriers and the shifts that a powder's grains cause are left out.
